# The vibrations of Dy5Al2N3F12

The nominal charges in Dy5Al2N3F12 are Dy +3, Al +3, N -3 and F -1. These are the harmonic vibrations of its low states, in a learned interatomic potential.

## S1, at 0.0 meV/atom

Harmonic phonons, in a supercell of 88 atoms: the mean frequency is 8.97 THz and the highest 25.09 THz.
This small supercell only interpolates most wave vectors, so imaginary modes in it are weak evidence of instability. They came out at q = (0.5, 0, 0), 1.58i THz (its cell is too large to follow); q = (0.5, 0, 0.5), 1.57i THz (its cell is too large to follow); q = (0, 0.5, 0), 1.24i THz (its cell is too large to follow); q = (0, 0.5, 0.5), 1.18i THz (its cell is too large to follow).
On the mesh, 0.5% of the modes came out below 0.3i THz. Imaginary modes count as real in what follows.
The zero-point energy is 55.7 meV/atom. The vibrational free energy is 19.8 meV/atom at 300 K and -219.5 at 900 K, with entropies of 2.88 and 5.91 k per atom.

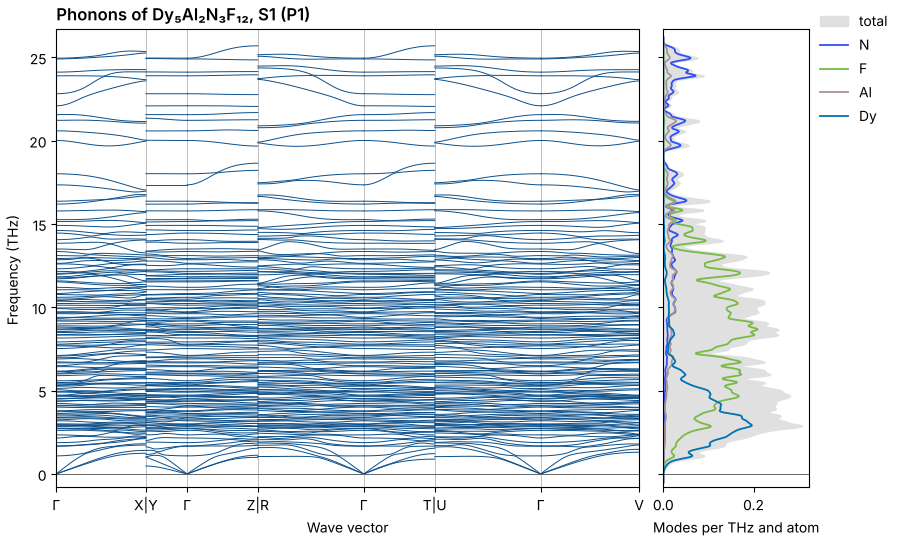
The phonon dispersion of S1, the lowest state, and its density of states by element, from finite displacements in a supercell of 1408 atoms in the learned potential, with no splitting of longitudinal and transverse optical modes at Γ. No branch is imaginary. The search's smaller supercell had given 1.58i THz at q = (0.5, 0, 0), which this one doesn't bear out. The top tenth of the frequency range, which ends near 25.7 THz, is 79% N and 19% Al by kinetic energy, and the lowest 15% of the modes are 70% Dy and 27% F.

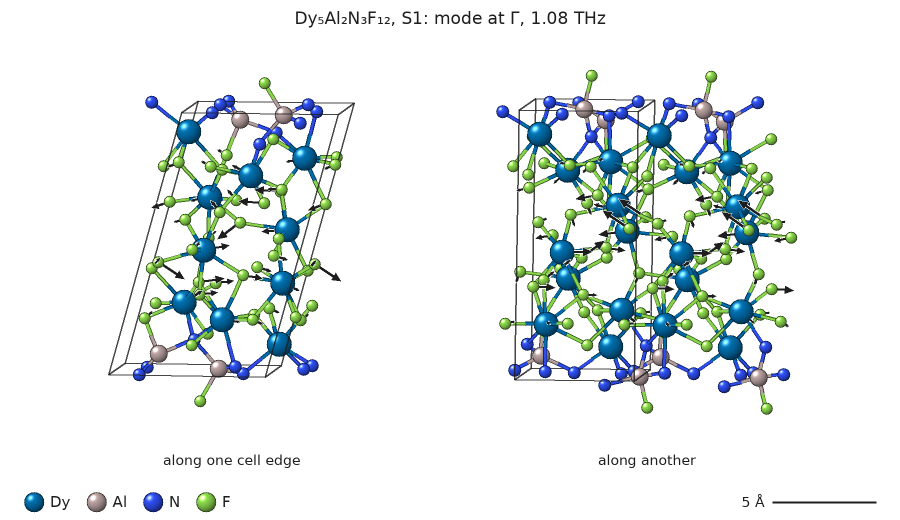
The lowest optical mode at Γ, in S1: 1.08 THz (36 cm⁻¹). By kinetic energy it is 70% Dy and 30% F. The arrows give the atoms' displacements, much enlarged and seen along two edges of the cell. Those under 15% of the largest are left out.

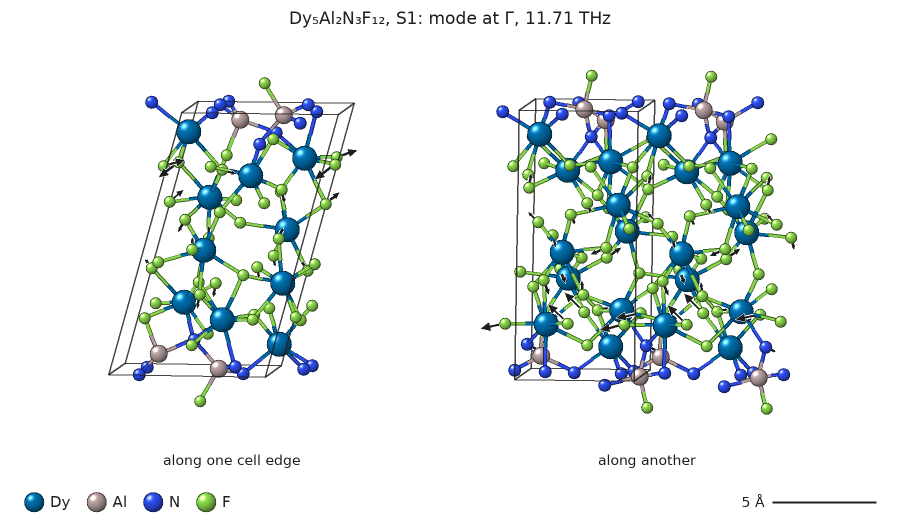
The mode at Γ in which F carries most of the motion, in S1: 11.71 THz (391 cm⁻¹). By kinetic energy it is 93% F. The arrows give the atoms' displacements, much enlarged and seen along two edges of the cell. Those under 15% of the largest are left out.

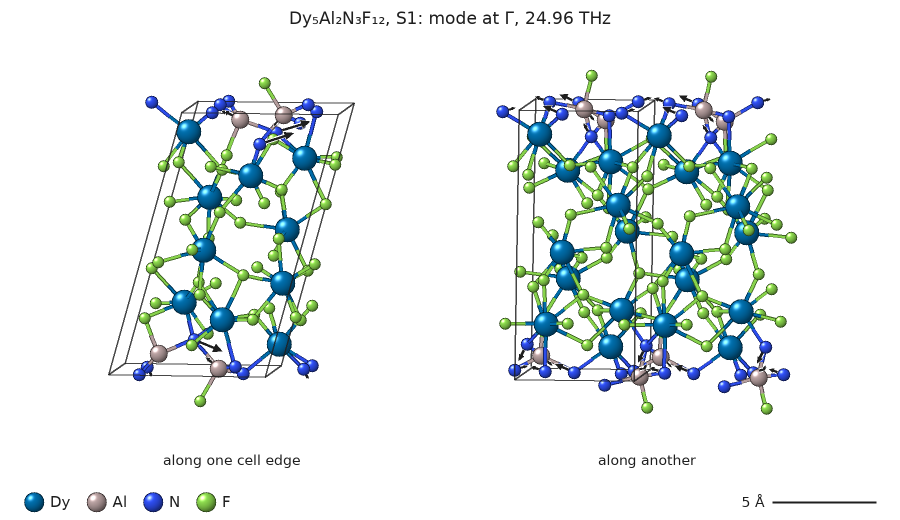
The highest mode at Γ, in S1: 24.96 THz (832 cm⁻¹). By kinetic energy it is 79% N and 20% Al. The arrows give the atoms' displacements, much enlarged and seen along two edges of the cell. Those under 15% of the largest are left out.

## S2, at +9.3 meV/atom

Harmonic phonons, in a supercell of 88 atoms: the mean frequency is 9.03 THz and the highest 26.33 THz.
This small supercell only interpolates most wave vectors, so imaginary modes in it are weak evidence of instability. They came out at q = (0.5, 0, 0.5), 1.28i THz (its cell is too large to follow); q = (0.5, 0, 0), 1.21i THz (its cell is too large to follow); q = (0, 0.5, 0), 0.90i THz (its cell is too large to follow); q = (0, 0.5, 0.5), 0.77i THz (its cell is too large to follow).
On the mesh, 0.6% of the modes came out below 0.3i THz. Imaginary modes count as real in what follows.
The zero-point energy is 56.0 meV/atom. The vibrational free energy is 20.2 meV/atom at 300 K and -218.5 at 900 K, with entropies of 2.87 and 5.90 k per atom.

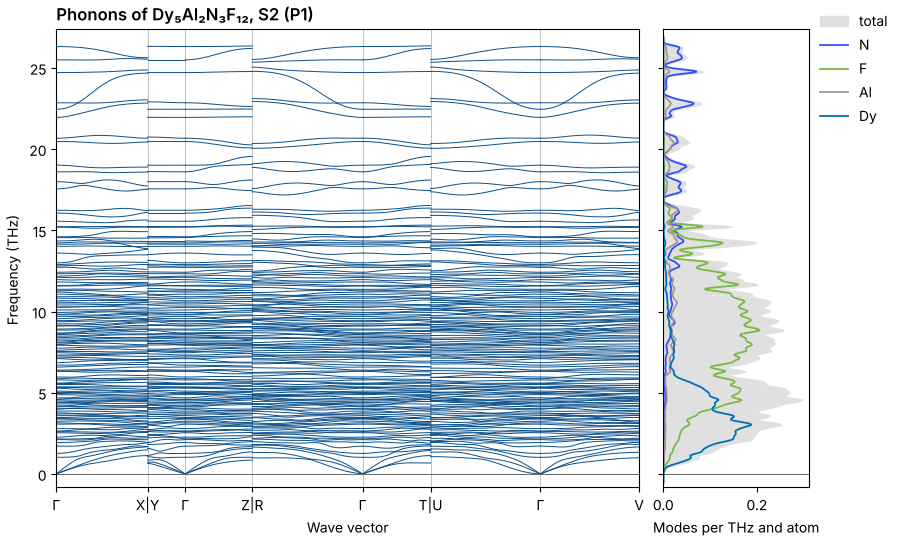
The phonon dispersion of S2, at +9.3 meV/atom, and its density of states by element, from finite displacements in a supercell of 704 atoms in the learned potential, with no splitting of longitudinal and transverse optical modes at Γ. No branch is imaginary. The search's smaller supercell had given 1.28i THz at q = (0.5, 0, 0.5), which this one doesn't bear out. The top tenth of the frequency range, which ends near 26.4 THz, is 82% N and 17% Al by kinetic energy, and the lowest 15% of the modes are 76% Dy and 20% F.

## S3, at +9.9 meV/atom

Harmonic phonons, in a supercell of 88 atoms: the mean frequency is 9.00 THz and the highest 27.63 THz.
This small supercell only interpolates most wave vectors, so imaginary modes in it are weak evidence of instability. They came out at q = (0, 0.5, 0), 0.58i THz (its cell is too large to follow).
On the mesh, 0.1% of the modes came out below 0.3i THz. Imaginary modes count as real in what follows.
The zero-point energy is 55.9 meV/atom. The vibrational free energy is 20.5 meV/atom at 300 K and -217.4 at 900 K, with entropies of 2.85 and 5.88 k per atom.

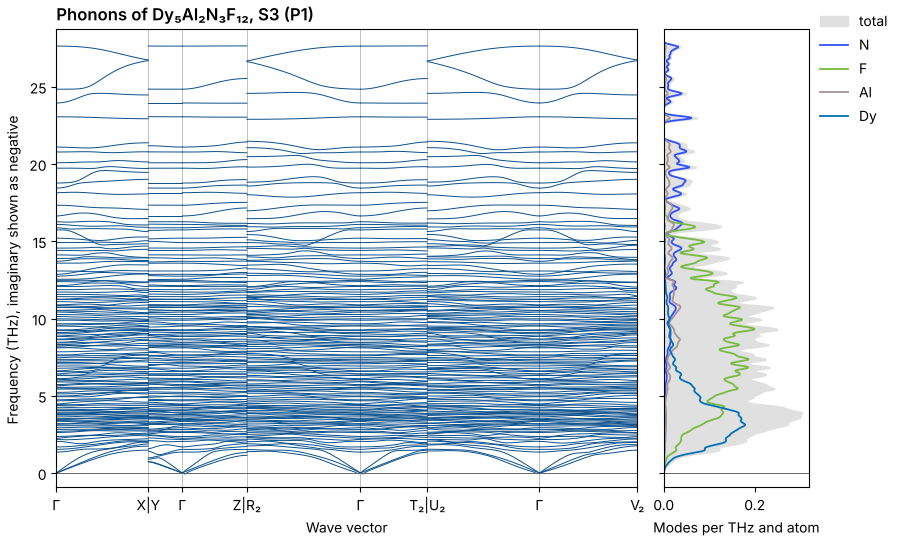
The phonon dispersion of S3, at +9.9 meV/atom, and its density of states by element, from finite displacements in a supercell of 704 atoms in the learned potential, with no splitting of longitudinal and transverse optical modes at Γ. No branch is imaginary by more than 0.1i THz. The search's smaller supercell had given 0.58i THz at q = (0, 0.5, 0), which this one doesn't bear out. The top tenth of the frequency range, which ends near 27.6 THz, is 82% N and 18% Al by kinetic energy, and the lowest 15% of the modes are 71% Dy and 26% F.
